# Local structure and the atoms' vibrations: Sr4Cu8Si5Se3O24, polymorph S12

The nominal charges in Sr4Cu8Si5Se3O24 are Sr +2, Cu +1, Si +4, Se +4 and O -2.

The phonons here are calculated in the learned interatomic potential that was used for the structure search.

Total scattering and X-ray absorption fine structure see distances between atoms, blurred by vibration. Neighbours tend to move together, so the blur is less than their separate motions would give. For two atoms joined by the unit vector d, the mean square relative displacement is σ² = d·U₁·d + d·U₂·d − 2⟨(d·u₁)(d·u₂)⟩, where U is an atom's own mean square displacement and the last term is summed over all the phonons with their phases.

## Polymorph S12

The phonons are the learned potential's, from a supercell of 3168 atoms and a mesh of 8×8×6 wave vectors. Distances are those of its static structure, with no thermal expansion.

### Near contacts

Each row is a set of contacts that symmetry makes equal, in the first shell of its two elements. Two elements are listed if their shortest distance is within 1.25 times the larger of their nearest-neighbour distances. A shell ends at the widest gap in their distances that begins within 1.35 times the shortest. σ² is in Å². The last column is the share of the two atoms' separate motion at 300 K that their moving together removes.

| Pair | Length (Å) | In the primitive cell | σ² at 20 K | σ² at 100 K | σ² at 200 K | σ² at 300 K | σ² at 450 K | σ² at 600 K | Correlation |
| --- | --- | --- | --- | --- | --- | --- | --- | --- | --- |
| Si–O | 1.577 | 1 | 0.0016 | 0.0016 | 0.0016 | 0.0016 | 0.0017 | 0.0019 | 88% |
| Si–O | 1.578 | 1 | 0.0016 | 0.0016 | 0.0016 | 0.0017 | 0.0018 | 0.0020 | 89% |
| Si–O | 1.586 | 1 | 0.0016 | 0.0016 | 0.0016 | 0.0017 | 0.0018 | 0.0020 | 90% |
| Si–O | 1.608 | 1 | 0.0017 | 0.0017 | 0.0018 | 0.0018 | 0.0020 | 0.0022 | 88% |
| Si–O | 1.614 | 1 | 0.0018 | 0.0018 | 0.0018 | 0.0018 | 0.0020 | 0.0022 | 88% |
| Si–O | 1.619 | 1 | 0.0017 | 0.0017 | 0.0018 | 0.0018 | 0.0020 | 0.0023 | 89% |
| Si–O | 1.622 | 1 | 0.0017 | 0.0017 | 0.0018 | 0.0019 | 0.0021 | 0.0023 | 85% |
| Si–O | 1.622 | 1 | 0.0018 | 0.0018 | 0.0018 | 0.0019 | 0.0021 | 0.0023 | 88% |
| Si–O | 1.624 | 1 | 0.0017 | 0.0018 | 0.0018 | 0.0019 | 0.0021 | 0.0024 | 88% |
| Si–O | 1.624 | 1 | 0.0018 | 0.0018 | 0.0018 | 0.0019 | 0.0021 | 0.0023 | 87% |
| Si–O | 1.627 | 1 | 0.0018 | 0.0018 | 0.0019 | 0.0019 | 0.0021 | 0.0024 | 89% |
| Si–O | 1.636 | 1 | 0.0018 | 0.0018 | 0.0019 | 0.0019 | 0.0022 | 0.0025 | 85% |
| Si–O | 1.637 | 1 | 0.0018 | 0.0018 | 0.0019 | 0.0020 | 0.0022 | 0.0025 | 86% |
| Si–O | 1.638 | 1 | 0.0018 | 0.0018 | 0.0019 | 0.0019 | 0.0021 | 0.0024 | 86% |
| Si–O | 1.640 | 1 | 0.0018 | 0.0018 | 0.0019 | 0.0020 | 0.0022 | 0.0025 | 84% |
| Si–O | 1.644 | 1 | 0.0019 | 0.0019 | 0.0019 | 0.0020 | 0.0023 | 0.0026 | 87% |
| Si–O | 1.648 | 1 | 0.0019 | 0.0019 | 0.0019 | 0.0020 | 0.0023 | 0.0026 | 86% |
| Si–O | 1.650 | 1 | 0.0019 | 0.0020 | 0.0020 | 0.0021 | 0.0023 | 0.0026 | 88% |
| Si–O | 1.650 | 1 | 0.0019 | 0.0019 | 0.0019 | 0.0020 | 0.0023 | 0.0026 | 84% |
| Si–O | 1.670 | 1 | 0.0020 | 0.0020 | 0.0020 | 0.0021 | 0.0024 | 0.0028 | 83% |
| Cu–O | 1.846 | 1 | 0.0023 | 0.0024 | 0.0025 | 0.0029 | 0.0036 | 0.0044 | 88% |
| Cu–O | 1.859 | 1 | 0.0023 | 0.0024 | 0.0026 | 0.0030 | 0.0037 | 0.0046 | 85% |
| Cu–O | 1.882 | 1 | 0.0025 | 0.0026 | 0.0030 | 0.0035 | 0.0045 | 0.0056 | 82% |
| Cu–O | 1.888 | 1 | 0.0026 | 0.0026 | 0.0029 | 0.0034 | 0.0044 | 0.0055 | 82% |
| Cu–O | 1.891 | 1 | 0.0026 | 0.0027 | 0.0030 | 0.0035 | 0.0045 | 0.0057 | 85% |
| Cu–O | 1.897 | 1 | 0.0027 | 0.0028 | 0.0031 | 0.0037 | 0.0049 | 0.0061 | 81% |
| Cu–O | 1.897 | 1 | 0.0028 | 0.0029 | 0.0033 | 0.0040 | 0.0052 | 0.0065 | 85% |
| Cu–O | 1.902 | 1 | 0.0028 | 0.0028 | 0.0032 | 0.0038 | 0.0050 | 0.0063 | 86% |
| Cu–O | 1.904 | 1 | 0.0028 | 0.0029 | 0.0032 | 0.0039 | 0.0050 | 0.0063 | 82% |
| Cu–O | 1.917 | 1 | 0.0029 | 0.0030 | 0.0035 | 0.0043 | 0.0056 | 0.0071 | 82% |
| Cu–O | 1.917 | 1 | 0.0028 | 0.0029 | 0.0032 | 0.0038 | 0.0050 | 0.0063 | 81% |
| Cu–O | 1.932 | 1 | 0.0030 | 0.0033 | 0.0041 | 0.0052 | 0.0070 | 0.0090 | 73% |
| Cu–O | 1.933 | 1 | 0.0029 | 0.0030 | 0.0036 | 0.0044 | 0.0059 | 0.0074 | 84% |
| Cu–O | 1.935 | 1 | 0.0030 | 0.0033 | 0.0040 | 0.0050 | 0.0067 | 0.0086 | 72% |
| Cu–O | 1.947 | 1 | 0.0032 | 0.0033 | 0.0040 | 0.0049 | 0.0065 | 0.0083 | 78% |
| Cu–O | 1.956 | 1 | 0.0033 | 0.0035 | 0.0042 | 0.0053 | 0.0071 | 0.0091 | 83% |
| Se–O | 1.675 | 1 | 0.0016 | 0.0016 | 0.0016 | 0.0017 | 0.0019 | 0.0022 | 91% |
| Se–O | 1.678 | 1 | 0.0016 | 0.0016 | 0.0016 | 0.0017 | 0.0019 | 0.0022 | 93% |
| Se–O | 1.690 | 1 | 0.0016 | 0.0016 | 0.0017 | 0.0017 | 0.0020 | 0.0023 | 93% |
| Se–O | 1.704 | 1 | 0.0017 | 0.0017 | 0.0017 | 0.0018 | 0.0021 | 0.0024 | 90% |
| Se–O | 1.706 | 1 | 0.0017 | 0.0017 | 0.0018 | 0.0019 | 0.0021 | 0.0025 | 91% |
| Se–O | 1.709 | 1 | 0.0017 | 0.0017 | 0.0018 | 0.0019 | 0.0022 | 0.0025 | 92% |
| Se–O | 1.717 | 1 | 0.0018 | 0.0018 | 0.0018 | 0.0019 | 0.0022 | 0.0026 | 91% |
| Se–O | 1.721 | 1 | 0.0018 | 0.0018 | 0.0019 | 0.0020 | 0.0023 | 0.0028 | 91% |
| Se–O | 1.723 | 1 | 0.0018 | 0.0018 | 0.0018 | 0.0019 | 0.0022 | 0.0026 | 89% |
| Sr–O | 2.356 | 1 | 0.0031 | 0.0034 | 0.0042 | 0.0054 | 0.0074 | 0.0095 | 73% |
| Sr–O | 2.454 | 1 | 0.0036 | 0.0039 | 0.0050 | 0.0065 | 0.0090 | 0.0116 | 64% |
| Sr–O | 2.485 | 1 | 0.0036 | 0.0042 | 0.0058 | 0.0077 | 0.0108 | 0.0140 | 58% |
| Sr–O | 2.499 | 1 | 0.0038 | 0.0045 | 0.0063 | 0.0084 | 0.0119 | 0.0155 | 63% |
| Sr–O | 2.505 | 1 | 0.0038 | 0.0043 | 0.0057 | 0.0076 | 0.0106 | 0.0138 | 53% |
| Sr–O | 2.532 | 1 | 0.0045 | 0.0051 | 0.0069 | 0.0093 | 0.0132 | 0.0172 | 75% |
| Sr–O | 2.532 | 1 | 0.0044 | 0.0052 | 0.0074 | 0.0101 | 0.0143 | 0.0187 | 62% |
| Sr–O | 2.540 | 1 | 0.0036 | 0.0044 | 0.0063 | 0.0086 | 0.0122 | 0.0159 | 47% |
| Sr–O | 2.560 | 1 | 0.0042 | 0.0050 | 0.0070 | 0.0095 | 0.0135 | 0.0176 | 56% |
| Sr–O | 2.566 | 1 | 0.0039 | 0.0046 | 0.0064 | 0.0086 | 0.0122 | 0.0159 | 58% |
| Sr–O | 2.568 | 1 | 0.0042 | 0.0050 | 0.0071 | 0.0096 | 0.0137 | 0.0179 | 46% |
| Sr–O | 2.576 | 1 | 0.0040 | 0.0047 | 0.0066 | 0.0090 | 0.0127 | 0.0166 | 55% |
| Sr–O | 2.586 | 1 | 0.0037 | 0.0042 | 0.0058 | 0.0078 | 0.0109 | 0.0142 | 51% |
| Sr–O | 2.613 | 1 | 0.0052 | 0.0060 | 0.0085 | 0.0117 | 0.0168 | 0.0220 | 49% |
| Sr–O | 2.617 | 1 | 0.0044 | 0.0055 | 0.0082 | 0.0113 | 0.0162 | 0.0212 | 44% |
| Sr–O | 2.626 | 1 | 0.0041 | 0.0051 | 0.0074 | 0.0100 | 0.0143 | 0.0187 | 45% |
| Sr–O | 2.647 | 1 | 0.0049 | 0.0058 | 0.0084 | 0.0115 | 0.0164 | 0.0215 | 47% |
| Sr–O | 2.661 | 1 | 0.0047 | 0.0064 | 0.0099 | 0.0138 | 0.0199 | 0.0262 | 40% |
| Sr–O | 2.677 | 1 | 0.0052 | 0.0071 | 0.0112 | 0.0158 | 0.0229 | 0.0302 | 54% |
| Sr–O | 2.745 | 1 | 0.0060 | 0.0077 | 0.0118 | 0.0166 | 0.0241 | 0.0317 | 37% |
| Sr–O | 2.747 | 1 | 0.0074 | 0.0107 | 0.0176 | 0.0253 | 0.0371 | 0.0491 | 24% |
| Sr–O | 2.761 | 1 | 0.0059 | 0.0077 | 0.0118 | 0.0166 | 0.0242 | 0.0318 | 26% |
| Sr–O | 2.801 | 1 | 0.0065 | 0.0089 | 0.0143 | 0.0203 | 0.0297 | 0.0393 | 24% |
| Sr–O | 2.813 | 1 | 0.0065 | 0.0098 | 0.0163 | 0.0234 | 0.0344 | 0.0454 | 15% |
| Sr–O | 2.821 | 1 | 0.0047 | 0.0065 | 0.0103 | 0.0144 | 0.0209 | 0.0275 | 21% |
| Sr–O | 2.856 | 1 | 0.0067 | 0.0100 | 0.0165 | 0.0237 | 0.0348 | 0.0460 | 14% |
| Sr–O | 2.871 | 1 | 0.0067 | 0.0106 | 0.0179 | 0.0258 | 0.0379 | 0.0502 | 10% |
| Sr–O | 2.881 | 1 | 0.0067 | 0.0106 | 0.0178 | 0.0256 | 0.0377 | 0.0498 | 14% |
| Sr–O | 2.893 | 1 | 0.0072 | 0.0136 | 0.0242 | 0.0353 | 0.0522 | 0.0692 | 9% |

Where a shell is narrow, a measurement sees its thermal σ² and the static variance of its lengths added together. By kind, and split at any gap of over 0.2 Å, these are:

| Pair | Contacts in the primitive cell | Mean length (Å) | Static variance (Å²) | Thermal σ² at 20 K (Å²) | At 300 K | Range of lengths (Å) | Range of σ² at 300 K |
| --- | --- | --- | --- | --- | --- | --- | --- |
| Si–O | 20 | 1.626 | 0.0006 | 0.0018 | 0.0019 | 1.577 to 1.670 | 0.0016 to 0.0021 |
| Cu–O | 16 | 1.906 | 0.0009 | 0.0028 | 0.0040 | 1.846 to 1.956 | 0.0029 to 0.0053 |
| Se–O | 9 | 1.703 | 0.0003 | 0.0017 | 0.0018 | 1.675 to 1.723 | 0.0017 to 0.0020 |
| Sr–O | 29 | 2.648 | 0.0201 | 0.0049 | 0.0141 | 2.356 to 2.893 | 0.0054 to 0.0353 |

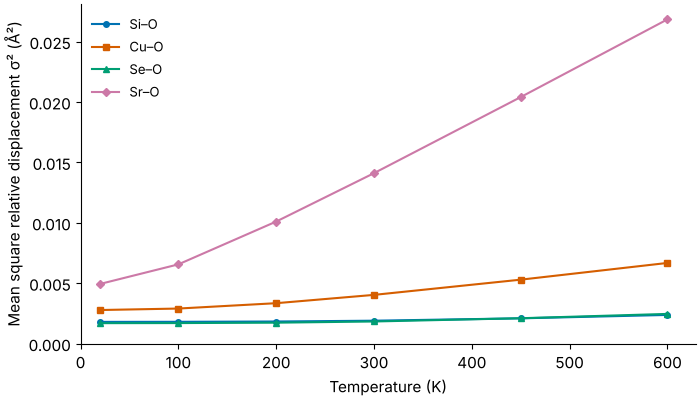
The mean σ² of each kind of near contact in S12. A stiff bond has a small value that rises slowly.

### Pair distribution

Every pair within 13.5 Å adds a Gaussian of variance σ² at its distance. With ρᵢⱼ(r) the pairs of two elements per Å and per atom, each counted from both of its atoms, ρ the atoms per Å³ and w an element's weight, G(r) = Σ wᵢ·wⱼ·ρᵢⱼ(r)/(⟨w⟩²·r) − 4πr·ρ. Here ρ = 1/13.773. For X-rays w is taken as the atomic number, and for neutrons it is the natural element's scattering length in pymatgen's table. At 300 K, in 1/Å²:

| r (Å) | X-rays | neutrons |
| --- | --- | --- |
| 1.20 | −1.09 | −1.09 |
| 1.30 | −1.19 | −1.19 |
| 1.40 | −1.28 | −1.28 |
| 1.50 | −1.29 | −1.25 |
| 1.60 | 0.25 | 1.23 |
| 1.70 | 0.97 | 1.83 |
| 1.80 | −0.84 | −0.52 |
| 1.90 | 0.03 | 0.81 |
| 2.00 | −1.14 | −0.84 |
| 2.10 | −1.77 | −1.71 |
| 2.20 | −1.81 | −1.73 |
| 2.30 | −1.71 | −1.61 |
| 2.40 | −1.33 | −1.22 |
| 2.50 | −0.44 | 0.08 |
| 2.60 | 0.43 | 1.89 |
| 2.70 | 0.30 | 1.53 |
| 2.80 | −0.30 | −0.08 |
| 2.90 | −0.27 | −0.42 |
| 3.00 | 0.33 | −0.05 |
| 3.10 | 0.40 | 0.15 |
| 3.20 | 0.39 | 0.21 |
| 3.30 | 0.80 | 0.29 |
| 3.40 | 1.06 | 0.27 |
| 3.50 | 0.98 | 0.16 |
| 3.60 | 0.97 | 0.10 |
| 3.70 | 1.16 | 0.26 |
| 3.80 | 1.28 | 0.34 |
| 3.90 | 1.05 | 0.09 |
| 4.00 | 0.78 | −0.06 |
| 4.10 | 0.47 | −0.03 |
| 4.20 | 0.16 | 0.02 |
| 4.30 | −0.01 | 0.03 |
| 4.40 | −0.12 | 0.01 |
| 4.50 | −0.29 | −0.09 |
| 4.60 | −0.59 | −0.18 |
| 4.70 | −0.80 | −0.06 |
| 4.80 | −0.73 | 0.29 |
| 4.90 | −0.54 | 0.55 |
| 5.00 | −0.55 | 0.36 |
| 5.10 | −0.80 | −0.08 |
| 5.20 | −0.92 | −0.32 |
| 5.30 | −0.76 | −0.31 |
| 5.40 | −0.51 | −0.27 |
| 5.50 | −0.37 | −0.28 |
| 5.60 | −0.26 | −0.27 |
| 5.70 | −0.05 | −0.12 |
| 5.80 | 0.24 | 0.09 |
| 5.90 | 0.43 | 0.21 |
| 6.00 | 0.50 | 0.22 |
| 6.10 | 0.56 | 0.14 |
| 6.20 | 0.53 | −0.06 |
| 6.30 | 0.26 | −0.33 |
| 6.40 | −0.03 | −0.47 |
| 6.50 | −0.03 | −0.35 |
| 6.60 | 0.07 | −0.18 |
| 6.70 | 0.15 | −0.07 |
| 6.80 | 0.26 | 0.07 |
| 6.90 | 0.43 | 0.27 |
| 7.00 | 0.59 | 0.45 |
| 7.10 | 0.51 | 0.43 |
| 7.20 | 0.22 | 0.20 |
| 7.30 | −0.01 | −0.05 |
| 7.40 | −0.15 | −0.20 |
| 7.50 | −0.17 | −0.12 |
| 7.60 | −0.03 | 0.13 |
| 7.70 | 0.09 | 0.33 |
| 7.80 | −0.04 | 0.34 |
| 7.90 | −0.42 | 0.17 |
| 8.00 | −0.59 | 0.04 |

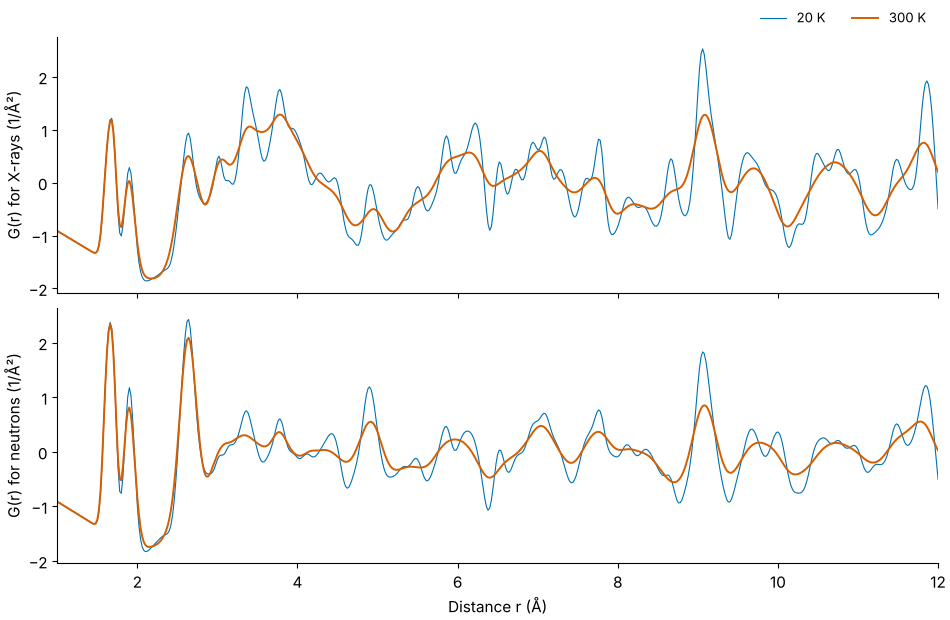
The reduced pair distribution function of S12 at 20 and 300 K, weighted for X-rays and for neutrons. The peaks' widths come from harmonic vibration alone, with no instrument's blur.

### Kinetic energies and isotopes

An atom's kinetic energy K is half of its share of every mode's energy, and its mean force constant is its mass times its mean square angular frequency. K exceeds the classical 3kT/2 by an amount that, when hot, goes as the force constant over the mass, so among one element's sites the stiffest draws the heavy isotopes most. Modes too soft to count elsewhere are given their classical energy here. For a nominal isotope one unit heavier than the element's mean mass m, whether or not it has one, ln β = (K/kT − 3/2)/(m + 1), to first order in the mass. For the first site below at 300 K that is (57.200/25.852 − 1.5)/(16.00 + 1) = 41.92×10⁻³. Between two phases at equilibrium the difference of their 1000 ln β is the vibrational part of the fractionation, per thousand. In the heaviest elements the nucleus's size matters more.

| Element | Atoms | Nearest neighbour (Å) | K at 20 K (meV) | K at 300 K | K at 600 K | Force constant (N/m) | 1000 ln β at 300 K | At 600 K |
| --- | --- | --- | --- | --- | --- | --- | --- | --- |
| O | 1 | 1.578 | 42.219 | 57.200 | 88.362 | 295 | 41.92 | 12.29 |
| O | 1 | 1.622 | 49.279 | 62.453 | 91.735 | 391 | 53.87 | 16.13 |
| O | 1 | 1.627 | 45.880 | 58.430 | 88.690 | 298 | 44.72 | 12.67 |
| O | 1 | 1.577 | 43.471 | 57.777 | 88.694 | 304 | 43.23 | 12.67 |
| O | 1 | 1.619 | 50.358 | 63.358 | 92.353 | 409 | 55.93 | 16.84 |
| O | 1 | 1.638 | 50.996 | 62.648 | 91.450 | 377 | 54.32 | 15.81 |
| O | 1 | 1.675 | 37.618 | 53.815 | 86.038 | 226 | 34.22 | 9.65 |
| O | 1 | 1.721 | 41.018 | 54.686 | 86.320 | 231 | 36.20 | 9.97 |
| O | 1 | 1.608 | 45.109 | 57.976 | 88.532 | 295 | 43.69 | 12.49 |
| O | 1 | 1.624 | 46.235 | 58.211 | 88.544 | 294 | 44.22 | 12.50 |
| O | 1 | 1.717 | 40.405 | 54.507 | 86.233 | 229 | 35.79 | 9.87 |
| O | 1 | 1.636 | 51.271 | 62.908 | 91.650 | 383 | 54.91 | 16.04 |
| O | 1 | 1.690 | 41.939 | 55.738 | 87.032 | 251 | 38.59 | 10.78 |
| O | 1 | 1.704 | 42.723 | 56.015 | 87.163 | 255 | 39.22 | 10.93 |
| O | 1 | 1.622 | 46.111 | 58.468 | 88.729 | 299 | 44.80 | 12.71 |
| O | 1 | 1.644 | 46.775 | 58.697 | 88.789 | 300 | 45.33 | 12.78 |
| O | 1 | 1.706 | 40.413 | 54.577 | 86.294 | 231 | 35.95 | 9.94 |
| O | 1 | 1.614 | 46.410 | 58.975 | 89.097 | 310 | 45.96 | 13.13 |
| O | 1 | 1.650 | 46.648 | 58.346 | 88.514 | 291 | 44.53 | 12.47 |
| O | 1 | 1.640 | 50.958 | 62.882 | 91.703 | 385 | 54.85 | 16.10 |
| O | 1 | 1.709 | 40.529 | 54.891 | 86.474 | 235 | 36.67 | 10.15 |
| O | 1 | 1.723 | 41.321 | 55.403 | 86.764 | 243 | 37.83 | 10.48 |
| O | 1 | 1.586 | 42.166 | 56.954 | 88.149 | 288 | 41.36 | 12.05 |
| O | 1 | 1.678 | 37.687 | 54.032 | 86.172 | 230 | 34.71 | 9.80 |
| Si | 1 | 1.586 | 54.877 | 65.689 | 93.363 | 755 | 35.79 | 10.51 |
| Si | 1 | 1.577 | 54.954 | 65.717 | 93.417 | 759 | 35.83 | 10.55 |
| Si | 1 | 1.578 | 56.004 | 66.392 | 93.820 | 779 | 36.73 | 10.81 |
| Si | 1 | 1.608 | 54.845 | 65.533 | 93.232 | 748 | 35.58 | 10.42 |
| Si | 1 | 1.614 | 54.422 | 65.130 | 92.951 | 733 | 35.05 | 10.24 |
| Cu | 1 | 1.846 | 15.231 | 42.009 | 79.268 | 176 | 1.94 | 0.51 |
| Cu | 1 | 1.932 | 12.331 | 40.859 | 78.638 | 111 | 1.25 | 0.32 |
| Cu | 1 | 1.882 | 14.733 | 41.667 | 79.076 | 156 | 1.73 | 0.46 |
| Cu | 1 | 1.933 | 12.823 | 40.927 | 78.670 | 114 | 1.29 | 0.33 |
| Cu | 1 | 1.859 | 14.899 | 41.718 | 79.102 | 159 | 1.76 | 0.46 |
| Cu | 1 | 1.891 | 13.680 | 41.337 | 78.895 | 137 | 1.53 | 0.40 |
| Cu | 1 | 1.917 | 12.987 | 40.952 | 78.682 | 115 | 1.30 | 0.34 |
| Cu | 1 | 1.904 | 14.045 | 41.383 | 78.915 | 139 | 1.56 | 0.41 |
| Se | 1 | 1.675 | 23.845 | 46.601 | 81.885 | 565 | 3.78 | 1.05 |
| Se | 1 | 1.690 | 24.621 | 46.776 | 81.978 | 577 | 3.87 | 1.07 |
| Se | 1 | 1.678 | 23.693 | 46.611 | 81.894 | 566 | 3.79 | 1.05 |
| Sr | 1 | 2.356 | 11.857 | 40.263 | 78.314 | 106 | 0.65 | 0.17 |
| Sr | 1 | 2.454 | 13.137 | 40.548 | 78.455 | 126 | 0.77 | 0.20 |
| Sr | 1 | 2.505 | 12.204 | 40.221 | 78.287 | 102 | 0.63 | 0.16 |
| Sr | 1 | 2.499 | 9.811 | 39.779 | 78.065 | 71 | 0.44 | 0.11 |

## Limits

As a test, six supercells were drawn from the harmonic phonons' own distribution of displacements, with zero-point motion. This is the rms force that the harmonic constants miss in them, as a share of the whole, at the first of 100, 300 and 600 K where it passes 40%. The test's supercell is smaller than the phonons', and has harmonic constants of its own. A large share need not shift an element's mean frequency much.

| T (K) | All atoms of S12 | O | Si | Cu | Se | Sr |
| --- | --- | --- | --- | --- | --- | --- |
| 600 | 35% | 36% | 25% | 43% | 35% | 43% |

The motion is harmonic, so the peaks are symmetric. These values have no error bar of their own. For Cu in S12 43% of the rms force isn't harmonic at 600 K, so that element's motion is rough from there. No separate long-range electric term is added to the phonons, so the splitting of longitudinal from transverse optical modes is missing at Γ and rough near it.
